# Local structure and the atoms' vibrations: Ba5VSe4N2, polymorph S1

The nominal charges in Ba5VSe4N2 are Ba +2, V +4, Se -2 and N -3.

The phonons here are calculated in the learned interatomic potential that was used for the structure search.

Total scattering and X-ray absorption fine structure see distances between atoms, blurred by vibration. Neighbours tend to move together, so the blur is less than their separate motions would give. For two atoms joined by the unit vector d, the mean square relative displacement is σ² = d·U₁·d + d·U₂·d − 2⟨(d·u₁)(d·u₂)⟩, where U is an atom's own mean square displacement and the last term is summed over all the phonons with their phases.

## Polymorph S1

The phonons are the learned potential's, from a supercell of 1392 atoms and a mesh of 12×12×4 wave vectors. Distances are those of its static structure, with no thermal expansion.

### Near contacts

Each row is a set of contacts that symmetry makes equal, in the first shell of its two elements. Two elements are listed if their shortest distance is within 1.25 times the larger of their nearest-neighbour distances. A shell ends at the widest gap in their distances that begins within 1.35 times the shortest. σ² is in Å². The last column is the share of the two atoms' separate motion at 300 K that their moving together removes.

| Pair | Length (Å) | In the primitive cell | σ² at 20 K | σ² at 100 K | σ² at 200 K | σ² at 300 K | σ² at 450 K | σ² at 600 K | Correlation |
| --- | --- | --- | --- | --- | --- | --- | --- | --- | --- |
| V–N | 1.734 | 2 | 0.0019 | 0.0019 | 0.0020 | 0.0021 | 0.0024 | 0.0028 | 86% |
| V–N | 1.876 | 2 | 0.0034 | 0.0036 | 0.0043 | 0.0052 | 0.0070 | 0.0088 | 69% |
| V–N | 1.906 | 2 | 0.0037 | 0.0041 | 0.0050 | 0.0063 | 0.0085 | 0.0109 | 63% |
| Ba–N | 2.756 | 2 | 0.0055 | 0.0065 | 0.0094 | 0.0129 | 0.0186 | 0.0244 | 49% |
| Ba–N | 2.784 | 2 | 0.0044 | 0.0060 | 0.0092 | 0.0129 | 0.0185 | 0.0243 | 40% |
| Ba–N | 2.794 | 2 | 0.0047 | 0.0056 | 0.0078 | 0.0106 | 0.0151 | 0.0197 | 58% |
| Ba–N | 2.816 | 2 | 0.0048 | 0.0057 | 0.0081 | 0.0111 | 0.0158 | 0.0206 | 54% |
| Ba–N | 3.042 | 2 | 0.0101 | 0.0183 | 0.0324 | 0.0474 | 0.0702 | 0.0932 | 1% |
| Ba–N | 3.191 | 2 | 0.0072 | 0.0112 | 0.0185 | 0.0265 | 0.0389 | 0.0515 | 9% |
| Ba–N | 3.307 | 2 | 0.0073 | 0.0115 | 0.0191 | 0.0274 | 0.0403 | 0.0533 | 5% |
| Ba–N | 3.447 | 2 | 0.0112 | 0.0222 | 0.0403 | 0.0592 | 0.0879 | 0.1168 | −21% |
| V–Se | 2.604 | 2 | 0.0025 | 0.0031 | 0.0046 | 0.0064 | 0.0092 | 0.0121 | 66% |
| Ba–V | 3.169 | 2 | 0.0020 | 0.0025 | 0.0038 | 0.0053 | 0.0076 | 0.0101 | 62% |
| Ba–V | 3.433 | 2 | 0.0029 | 0.0046 | 0.0078 | 0.0112 | 0.0166 | 0.0220 | 40% |
| Ba–V | 3.516 | 2 | 0.0030 | 0.0054 | 0.0095 | 0.0138 | 0.0204 | 0.0271 | 47% |
| Ba–V | 3.549 | 2 | 0.0026 | 0.0040 | 0.0068 | 0.0097 | 0.0143 | 0.0189 | 46% |
| Ba–V | 3.649 | 2 | 0.0034 | 0.0068 | 0.0122 | 0.0179 | 0.0266 | 0.0353 | 35% |
| Ba–Se | 3.138 | 2 | 0.0022 | 0.0029 | 0.0047 | 0.0067 | 0.0099 | 0.0131 | 58% |
| Ba–Se | 3.162 | 2 | 0.0025 | 0.0036 | 0.0060 | 0.0087 | 0.0129 | 0.0170 | 63% |
| Ba–Se | 3.200 | 2 | 0.0025 | 0.0035 | 0.0059 | 0.0086 | 0.0126 | 0.0167 | 60% |
| Ba–Se | 3.200 | 2 | 0.0026 | 0.0037 | 0.0062 | 0.0090 | 0.0133 | 0.0177 | 52% |
| Ba–Se | 3.202 | 2 | 0.0025 | 0.0036 | 0.0060 | 0.0087 | 0.0129 | 0.0170 | 60% |
| Ba–Se | 3.202 | 2 | 0.0025 | 0.0036 | 0.0061 | 0.0088 | 0.0130 | 0.0173 | 50% |
| Ba–Se | 3.203 | 2 | 0.0025 | 0.0036 | 0.0061 | 0.0088 | 0.0130 | 0.0173 | 50% |
| Ba–Se | 3.206 | 2 | 0.0026 | 0.0037 | 0.0063 | 0.0091 | 0.0135 | 0.0179 | 51% |
| Ba–Se | 3.209 | 2 | 0.0026 | 0.0037 | 0.0064 | 0.0092 | 0.0136 | 0.0180 | 51% |
| Ba–Se | 3.215 | 2 | 0.0026 | 0.0037 | 0.0062 | 0.0090 | 0.0133 | 0.0177 | 51% |
| Ba–Se | 3.230 | 2 | 0.0026 | 0.0038 | 0.0064 | 0.0093 | 0.0138 | 0.0183 | 49% |
| Ba–Se | 3.262 | 2 | 0.0032 | 0.0050 | 0.0088 | 0.0129 | 0.0192 | 0.0254 | 50% |
| Ba–Se | 3.285 | 2 | 0.0031 | 0.0049 | 0.0086 | 0.0126 | 0.0186 | 0.0247 | 47% |
| Ba–Se | 3.296 | 2 | 0.0030 | 0.0047 | 0.0083 | 0.0122 | 0.0180 | 0.0239 | 46% |
| Ba–Se | 3.304 | 2 | 0.0031 | 0.0051 | 0.0090 | 0.0131 | 0.0195 | 0.0259 | 45% |
| Ba–Se | 3.310 | 2 | 0.0032 | 0.0053 | 0.0094 | 0.0138 | 0.0205 | 0.0272 | 43% |
| Ba–Se | 3.317 | 2 | 0.0032 | 0.0053 | 0.0094 | 0.0138 | 0.0205 | 0.0273 | 43% |
| Ba–Se | 3.319 | 2 | 0.0032 | 0.0052 | 0.0092 | 0.0135 | 0.0201 | 0.0266 | 43% |
| Ba–Se | 3.324 | 2 | 0.0031 | 0.0049 | 0.0087 | 0.0128 | 0.0189 | 0.0251 | 41% |
| Ba–Se | 3.325 | 2 | 0.0031 | 0.0050 | 0.0089 | 0.0131 | 0.0194 | 0.0257 | 42% |
| Ba–Se | 3.429 | 2 | 0.0037 | 0.0068 | 0.0124 | 0.0182 | 0.0271 | 0.0360 | 27% |
| Ba–Se | 3.465 | 2 | 0.0044 | 0.0091 | 0.0171 | 0.0253 | 0.0377 | 0.0502 | 20% |
| Ba–Se | 3.530 | 2 | 0.0038 | 0.0079 | 0.0146 | 0.0216 | 0.0322 | 0.0429 | 17% |
| Ba–Se | 3.634 | 2 | 0.0050 | 0.0115 | 0.0218 | 0.0324 | 0.0483 | 0.0643 | 5% |

Where a shell is narrow, a measurement sees its thermal σ² and the static variance of its lengths added together. By kind, and split at any gap of over 0.2 Å, these are:

| Pair | Contacts in the primitive cell | Mean length (Å) | Static variance (Å²) | Thermal σ² at 20 K (Å²) | At 300 K | Range of lengths (Å) | Range of σ² at 300 K |
| --- | --- | --- | --- | --- | --- | --- | --- |
| V–N | 6 | 1.839 | 0.0056 | 0.0030 | 0.0045 | 1.734 to 1.906 | 0.0021 to 0.0063 |
| Ba–N from 2.76 Å | 8 | 2.787 | 0.0005 | 0.0048 | 0.0119 | 2.756 to 2.816 | 0.0106 to 0.0129 |
| Ba–N from 3.04 Å | 8 | 3.247 | 0.0222 | 0.0089 | 0.0401 | 3.042 to 3.447 | 0.0265 to 0.0592 |
| V–Se | 2 | 2.604 | 0.0000 | 0.0025 | 0.0064 | 2.604 to 2.604 | 0.0064 to 0.0064 |
| Ba–V from 3.17 Å | 2 | 3.169 | 0.0000 | 0.0020 | 0.0053 | 3.169 to 3.169 | 0.0053 to 0.0053 |
| Ba–V from 3.43 Å | 8 | 3.537 | 0.0060 | 0.0030 | 0.0132 | 3.433 to 3.649 | 0.0097 to 0.0179 |
| Ba–Se | 48 | 3.290 | 0.0139 | 0.0030 | 0.0130 | 3.138 to 3.634 | 0.0067 to 0.0324 |

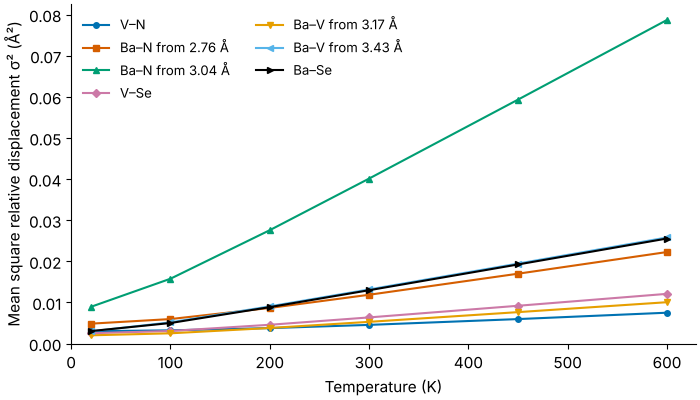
The mean σ² of each kind of near contact in S1. A stiff bond has a small value that rises slowly.

### Pair distribution

Every pair within 13.5 Å adds a Gaussian of variance σ² at its distance. With ρᵢⱼ(r) the pairs of two elements per Å and per atom, each counted from both of its atoms, ρ the atoms per Å³ and w an element's weight, G(r) = Σ wᵢ·wⱼ·ρᵢⱼ(r)/(⟨w⟩²·r) − 4πr·ρ. Here ρ = 1/29.228. For X-rays w is taken as the atomic number, and for neutrons it is the natural element's scattering length in pymatgen's table. That length is negative for V, whose pairs with the other elements give negative peaks. At 300 K, in 1/Å²:

| r (Å) | X-rays | neutrons |
| --- | --- | --- |
| 1.20 | −0.52 | −0.52 |
| 1.30 | −0.56 | −0.56 |
| 1.40 | −0.60 | −0.60 |
| 1.50 | −0.64 | −0.64 |
| 1.60 | −0.69 | −0.69 |
| 1.70 | −0.65 | −0.79 |
| 1.80 | −0.69 | −0.84 |
| 1.90 | −0.72 | −0.90 |
| 2.00 | −0.82 | −0.89 |
| 2.10 | −0.90 | −0.90 |
| 2.20 | −0.95 | −0.95 |
| 2.30 | −0.99 | −0.99 |
| 2.40 | −1.02 | −1.03 |
| 2.50 | −0.99 | −1.04 |
| 2.60 | −0.88 | −0.86 |
| 2.70 | −0.89 | −0.36 |
| 2.80 | −0.94 | −0.02 |
| 2.90 | −1.03 | −0.06 |
| 3.00 | −0.67 | 0.43 |
| 3.10 | 1.44 | 2.01 |
| 3.20 | 3.71 | 3.54 |
| 3.30 | 3.02 | 3.04 |
| 3.40 | 1.30 | 1.33 |
| 3.50 | 0.16 | −0.18 |
| 3.60 | −0.51 | −0.87 |
| 3.70 | −0.89 | −1.01 |
| 3.80 | −0.94 | −1.02 |
| 3.90 | −1.03 | −1.02 |
| 4.00 | −1.09 | −0.96 |
| 4.10 | −1.05 | −0.90 |
| 4.20 | −0.80 | −0.85 |
| 4.30 | −0.10 | −0.46 |
| 4.40 | 1.17 | 0.52 |
| 4.50 | 2.49 | 1.61 |
| 4.60 | 3.34 | 2.21 |
| 4.70 | 3.35 | 2.07 |
| 4.80 | 2.17 | 1.24 |
| 4.90 | 0.39 | 0.09 |
| 5.00 | −0.90 | −0.71 |
| 5.10 | −1.36 | −0.80 |
| 5.20 | −1.30 | −0.57 |
| 5.30 | −1.02 | −0.29 |
| 5.40 | −0.75 | 0.03 |
| 5.50 | −0.52 | 0.36 |
| 5.60 | −0.25 | 0.52 |
| 5.70 | −0.10 | 0.38 |
| 5.80 | −0.33 | −0.11 |
| 5.90 | −0.95 | −0.84 |
| 6.00 | −1.63 | −1.44 |
| 6.10 | −2.03 | −1.70 |
| 6.20 | −1.81 | −1.61 |
| 6.30 | −0.83 | −1.10 |
| 6.40 | 0.06 | −0.50 |
| 6.50 | 0.13 | −0.30 |
| 6.60 | −0.20 | −0.32 |
| 6.70 | −0.73 | −0.42 |
| 6.80 | −1.19 | −0.53 |
| 6.90 | −1.03 | −0.41 |
| 7.00 | −0.08 | 0.26 |
| 7.10 | 1.54 | 1.47 |
| 7.20 | 2.93 | 2.41 |
| 7.30 | 3.05 | 2.37 |
| 7.40 | 2.26 | 1.81 |
| 7.50 | 1.46 | 1.35 |
| 7.60 | 0.97 | 1.05 |
| 7.70 | 0.87 | 0.88 |
| 7.80 | 1.16 | 0.80 |
| 7.90 | 1.52 | 0.71 |
| 8.00 | 1.41 | 0.43 |

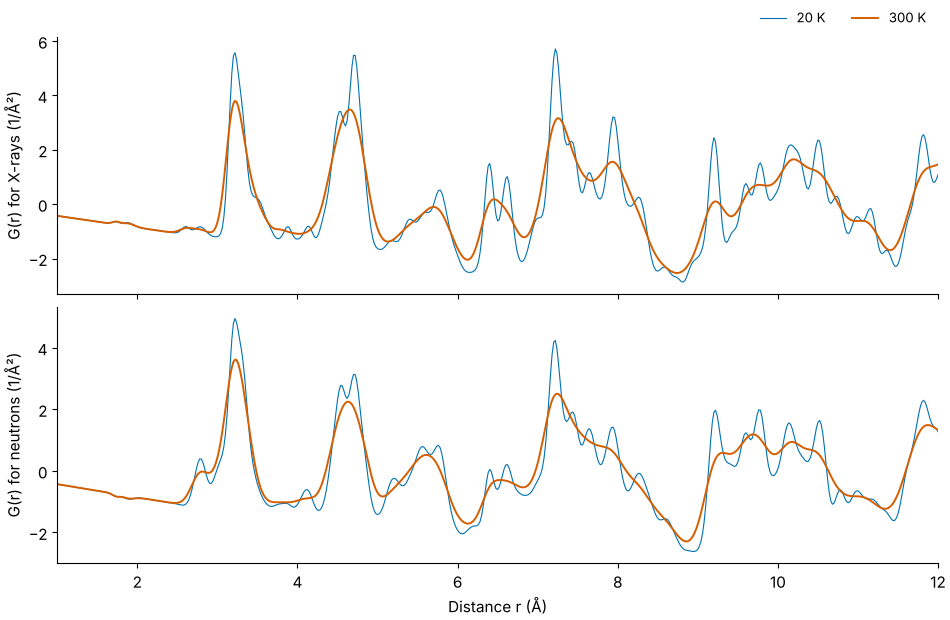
The reduced pair distribution function of S1 at 20 and 300 K, weighted for X-rays and for neutrons. The peaks' widths come from harmonic vibration alone, with no instrument's blur.

### Kinetic energies and isotopes

An atom's kinetic energy K is half of its share of every mode's energy, and its mean force constant is its mass times its mean square angular frequency. K exceeds the classical 3kT/2 by an amount that, when hot, goes as the force constant over the mass, so among one element's sites the stiffest draws the heavy isotopes most. Modes too soft to count elsewhere are given their classical energy here. For a nominal isotope one unit heavier than the element's mean mass m, whether or not it has one, ln β = (K/kT − 3/2)/(m + 1), to first order in the mass. For the first site below at 300 K that is (52.200/25.852 − 1.5)/(14.01 + 1) = 34.60×10⁻³. Between two phases at equilibrium the difference of their 1000 ln β is the vibrational part of the fractionation, per thousand. In the heaviest elements the nucleus's size matters more.

| Element | Atoms | Nearest neighbour (Å) | K at 20 K (meV) | K at 300 K | K at 600 K | Force constant (N/m) | 1000 ln β at 300 K | At 600 K |
| --- | --- | --- | --- | --- | --- | --- | --- | --- |
| N | 2 | 1.734 | 35.494 | 52.200 | 85.091 | 175 | 34.60 | 9.71 |
| N | 2 | 1.876 | 33.891 | 49.160 | 83.037 | 124 | 26.76 | 7.06 |
| V | 2 | 1.734 | 28.474 | 47.378 | 82.203 | 387 | 6.40 | 1.73 |
| Se | 2 | 3.206 | 10.596 | 39.798 | 78.069 | 64 | 0.49 | 0.12 |
| Se | 2 | 2.604 | 11.120 | 40.038 | 78.192 | 80 | 0.61 | 0.15 |
| Se | 2 | 3.202 | 10.511 | 39.785 | 78.062 | 63 | 0.49 | 0.12 |
| Se | 2 | 3.138 | 11.238 | 39.942 | 78.141 | 73 | 0.56 | 0.14 |
| Ba | 2 | 3.206 | 8.221 | 39.413 | 77.875 | 69 | 0.18 | 0.04 |
| Ba | 2 | 3.200 | 8.596 | 39.473 | 77.905 | 76 | 0.19 | 0.05 |
| Ba | 2 | 2.756 | 8.176 | 39.428 | 77.883 | 71 | 0.18 | 0.05 |
| Ba | 2 | 2.784 | 8.409 | 39.445 | 77.891 | 73 | 0.19 | 0.05 |
| Ba | 2 | 2.794 | 8.918 | 39.615 | 77.978 | 92 | 0.23 | 0.06 |

## Limits

As a test, six supercells were drawn from the harmonic phonons' own distribution of displacements, with zero-point motion. This is the rms force that the harmonic constants miss in them, as a share of the whole, at the first of 100, 300 and 600 K where it passes 40%. The test's supercell is smaller than the phonons', and has harmonic constants of its own. A large share need not shift an element's mean frequency much.

| T (K) | All atoms of S1 | N | V | Se | Ba |
| --- | --- | --- | --- | --- | --- |
| 600 | 38% | 41% | 42% | 31% | 34% |

The motion is harmonic, so the peaks are symmetric. These values have no error bar of their own. The potential has no spins, so magnetic order, its heat capacity and its coupling to the lattice are left out. For V in S1 42% of the rms force isn't harmonic at 600 K, so that element's motion is rough from there. No separate long-range electric term is added to the phonons, so the splitting of longitudinal from transverse optical modes is missing at Γ and rough near it.
